# Phonon polaritons: Rb3Cu2SeBr3, polymorph S1

The nominal charges in Rb3Cu2SeBr3 are Rb +1, Cu +1, Se -2 and Br -1.

The modes are from r²SCAN+rVV10, and the response to a field from r²SCAN, in our DFT code.

Light and a polar vibration of the same frequency mix into a phonon polariton. Its wave vector is k = 2πν√ε(ν), where ε(ν) is ε∞ plus each mode's S/(ν₀² − ν²). The strengths S follow from the Born charges and the modes, and are printed in the log of the infrared spectrum.

With ε∞ of 4.322, 3.819 and 2.870 along x, y and z, and without damping, these give the following. A dash marks a negative permittivity, at which no wave travels. Only the diagonal is used, which is approximate in a crystal of this low symmetry.

| cm⁻¹ | ε xx | ε yy | ε zz | k/2π along x, y, z's fields (cm⁻¹) |
| --- | --- | --- | --- | --- |
| 5.4 | 7.03 | 5.79 | 5.09 | 14 13 12 |
| 10.4 | 7.17 | 5.79 | 5.14 | 28 25 24 |
| 15.4 | 6.43 | 5.71 | 4.96 | 39 37 34 |
| 20.4 | 7.33 | 5.57 | 5.22 | 55 48 47 |
| 25.4 | 7.17 | 5.38 | 5.19 | 68 59 58 |
| 30.4 | 7.22 | 6.00 | 5.20 | 82 74 69 |
| 35.4 | 3.05 | 6.40 | 5.24 | 62 90 81 |
| 40.4 | 9.02 | 6.05 | 5.55 | 121 99 95 |
| 45.4 | 8.18 | 7.91 | 6.21 | 130 128 113 |
| 50.4 | 4.04 | 7.24 | 5.75 | 101 136 121 |
| 55.4 | 5.60 | 5.23 | 6.06 | 131 127 136 |
| 60.4 | 13.19 | 7.21 | 7.54 | 219 162 166 |
| 65.4 | 7.23 | 6.82 | 6.82 | 176 171 171 |
| 70.4 | 8.97 | 7.37 | 7.62 | 211 191 194 |
| 75.4 | 7.95 | 8.11 | 8.51 | 213 215 220 |
| 80.4 | 11.91 | 9.15 | 9.13 | 277 243 243 |
| 85.4 | 7.30 | 11.23 | 5.27 | 231 286 196 |
| 90.4 | 24.46 | 16.80 | 25.28 | 447 371 454 |
| 95.4 | -16.25 | 11.58 | 11.84 | – 325 328 |
| 100.4 | 30.49 | -19.62 | 25.20 | 554 – 504 |
| 105.4 | 0.32 | -4.08 | -12.14 | 60 – – |
| 110.4 | -1.77 | -0.76 | 101.30 | – – 1111 |
| 115.4 | -0.60 | -5.78 | -5.38 | – – – |
| 120.4 | 1.71 | 1.17 | -2.17 | 158 130 – |
| 125.4 | 2.90 | 0.60 | -1.46 | 214 97 – |
| 130.4 | 1.74 | 1.37 | -0.17 | 172 153 – |
| 135.4 | 2.44 | 2.18 | 0.36 | 211 200 81 |
| 140.4 | 3.12 | 2.09 | 1.28 | 248 203 159 |
| 145.4 | 3.01 | 2.35 | 0.66 | 252 223 118 |
| 150.4 | 3.33 | 2.54 | 1.15 | 274 240 161 |
| 155.4 | 3.54 | 2.70 | 1.42 | 293 255 185 |
| 160.4 | 3.74 | 2.87 | 1.64 | 310 272 205 |
| 165.4 | 3.92 | 2.92 | 1.44 | 328 283 199 |
| 170.4 | 4.26 | 3.02 | 1.89 | 352 296 234 |
| 175.4 | 4.95 | 3.11 | 2.05 | 390 309 251 |
| 180.4 | -21.55 | 3.19 | 2.18 | – 322 266 |
| 185.4 | 0.19 | 3.27 | 1.44 | 80 335 222 |
| 190.4 | 2.65 | 3.40 | 2.40 | 310 351 295 |
| 195.4 | 3.30 | 3.30 | 2.91 | 355 355 333 |
| 200.4 | 3.56 | 3.39 | 22.74 | 378 369 956 |
| 205.4 | 3.69 | 3.46 | 1.30 | 394 382 234 |
| 210.4 | 3.80 | 3.53 | 1.80 | 410 396 283 |
| 215.4 | 3.90 | 3.71 | 1.99 | 425 415 304 |
| 220.4 | 3.98 | 3.76 | 2.10 | 440 427 320 |
| 225.4 | 4.07 | 3.45 | 2.18 | 455 419 333 |
| 230.4 | 4.17 | 3.66 | 2.24 | 470 441 345 |
| 235.4 | 4.29 | 3.83 | 2.29 | 487 461 356 |
| 240.4 | 4.45 | 4.16 | 2.33 | 507 490 367 |
| 245.4 | 4.73 | 7.86 | 2.37 | 534 688 378 |
| 250.4 | 5.38 | 3.02 | 2.40 | 581 435 388 |
| 255.4 | 10.23 | 4.43 | 2.46 | 817 538 401 |
| 260.4 | 1.34 | 2.66 | 2.43 | 301 425 406 |
| 265.4 | 2.93 | 3.13 | 2.46 | 454 470 417 |
| 270.4 | 3.41 | 3.28 | 2.49 | 499 490 427 |
| 275.4 | 3.43 | 3.37 | 2.51 | 510 505 436 |
| 280.4 | 3.63 | 3.43 | 2.53 | 534 519 446 |
| 285.4 | 3.74 | 3.49 | 2.56 | 552 533 457 |
| 290.4 | 3.85 | 3.54 | 2.60 | 570 547 468 |
| 295.4 | 4.08 | 3.63 | 2.74 | 597 563 489 |
| 300.4 | 3.61 | 3.94 | 2.40 | 570 597 465 |
| 305.4 | 3.80 | 2.98 | 2.52 | 595 527 485 |
| 310.4 | 3.86 | 3.36 | 2.56 | 610 569 496 |
| 315.4 | 3.90 | 3.45 | 2.58 | 623 585 506 |
| 320.4 | 3.93 | 3.49 | 2.59 | 635 598 516 |
| 325.4 | 3.96 | 3.51 | 2.60 | 647 610 525 |
| 330.4 | 3.98 | 3.54 | 2.62 | 659 621 534 |
| 335.4 | 3.99 | 3.55 | 2.63 | 670 632 543 |
| 340.4 | 4.01 | 3.57 | 2.63 | 682 643 553 |
| 345.4 | 4.02 | 3.58 | 2.64 | 693 653 562 |
| 350.4 | 4.04 | 3.59 | 2.65 | 704 664 571 |
| 355.4 | 4.05 | 3.60 | 2.66 | 715 674 579 |
| 360.4 | 4.06 | 3.61 | 2.67 | 726 685 588 |
| 365.4 | 4.07 | 3.62 | 2.67 | 737 695 597 |
| 370.4 | 4.08 | 3.63 | 2.68 | 748 705 606 |
| 375.4 | 4.09 | 3.63 | 2.68 | 759 715 615 |

Where some of the whole tensor's principal values are negative and others positive the crystal is hyperbolic, and guides light on cones. These are the ranges over which the number of negative values stays the same, leaving out those narrower than 3 cm⁻¹:

| From (cm⁻¹) | To (cm⁻¹) | Signs |
| --- | --- | --- |
| 116 | 120 | two negative |
| 124 | 128 | one principal value negative |

A flat face binds a surface polariton near where ε rises through −1, and a small sphere resonates where it rises through −2. Taking each axis as if it were isotropic, and leaving out crossings that lie within 1 cm⁻¹ of a mode with strength along that axis:

| Axis | ε = −1 (cm⁻¹) | ε = −2 (cm⁻¹) |
| --- | --- | --- |
| x | 105, 112, 259 | 104, 258 |
| y | 110, 118 | 110, 117 |
| z | 106, 123, 127, 202 | 106, 109, 121, 202 |

With a break of under 0.5 cm⁻¹ taken as none, the widest band in which ε is under −1 is 94.7–98.8 cm⁻¹ along x, 97.6–107.6 cm⁻¹ along y and 110.5–122.8 cm⁻¹ along z. Such a band can end within 1 cm⁻¹ of a mode, and so at a crossing that the table leaves out.

Along x the end at 98.8 cm⁻¹ is only a weak mode's break. With breaks of under 2 cm⁻¹ passed over, as a little damping would close them, the band goes on to 104.8 cm⁻¹.

Along z the end at 122.8 cm⁻¹ is only a weak mode's break. With breaks of under 2 cm⁻¹ passed over, as a little damping would close them, the band goes on to 126.5 cm⁻¹.

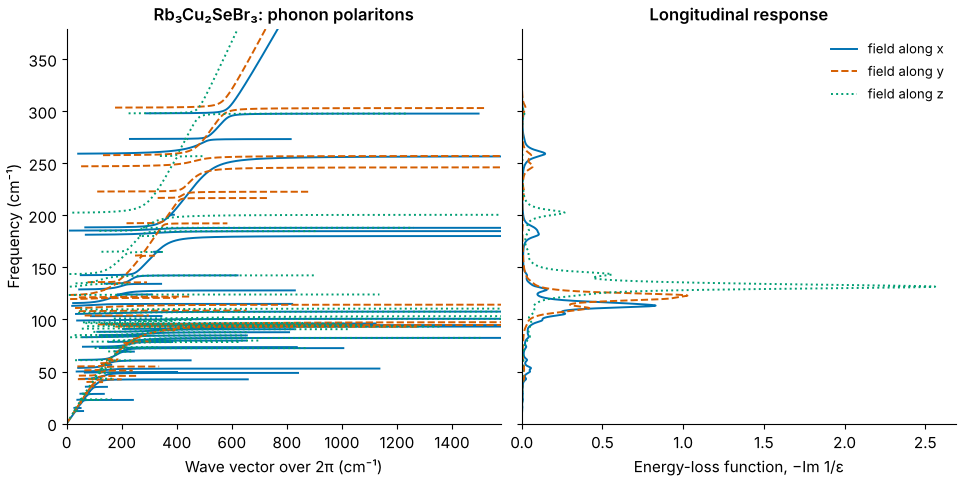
Left: the dispersion of light in polymorph S1 of Rb3Cu2SeBr3, without damping, for a field along each Cartesian axis. No wave travels where a curve is missing. Right: the energy-loss function with the assumed widths, which peaks at the longitudinal frequencies.

The widest ranges over which it is hyperbolic without a break, on a grid with steps of 0.06 cm⁻¹, are 93–103, 116–123 and 124–132 cm⁻¹.
